# The Hubbard U and Hund's J: K3TaNbRuO9, polymorph F1

The nominal charges in K3TaNbRuO9 are K +1, Ta +5, Nb +5, Ru +5 and O -2.

Semilocal functionals spread the electrons of a partly filled d or f shell too far, because each electron partly repels itself. DFT+U adds a penalty on fractional occupations of that shell, and its strength U has to come from somewhere. Here it is calculated in VASP 6.6.1 with r²SCAN.

The structure is state S2 of polymorph F1. These are its lattice vectors in Å, and its atoms with their fractional coordinates:

```
   0.0000   -5.5875    0.0000
  -6.8429    0.0000    0.0001
   0.0237    0.0000  -19.3426
1 O 0.5006 0.8322 0.2905
2 O 0.0007 0.8322 0.5413
3 O 0.2500 0.1656 0.5844
4 O 0.7482 0.8313 0.6680
5 O 0.7500 0.8344 0.4156
6 O 0.2533 0.8314 0.6680
7 O 0.5007 0.1678 0.4587
8 O 0.0006 0.1678 0.7095
9 O 0.2469 0.4962 0.2495
10 O 0.7533 0.1686 0.3320
11 O 0.7516 0.1656 0.5844
12 O 0.2482 0.1687 0.3320
13 O 0.5008 0.5020 0.6268
14 O 0.0008 0.4980 0.3732
15 O 0.2516 0.8344 0.4156
16 O 0.7508 0.5000 0.5000
17 O 0.7542 0.4965 0.2495
18 O 0.2508 0.5000 0.5000
19 O 0.5007 0.8324 0.7920
20 O 0.0006 0.8322 0.0407
21 O 0.2543 0.1687 0.0821
22 O 0.7503 0.8322 0.1657
23 O 0.7543 0.8313 0.9179
24 O 0.2505 0.8323 0.1657
25 O 0.5006 0.1678 0.9593
26 O 0.0007 0.1676 0.2080
27 O 0.2542 0.5035 0.7505
28 O 0.7505 0.1677 0.8343
29 O 0.7473 0.1691 0.0820
30 O 0.2503 0.1678 0.8343
31 O 0.5006 0.4964 0.1231
32 O 0.0006 0.5036 0.8769
33 O 0.2473 0.8309 0.9180
34 O 0.7499 0.5000 1.0000
35 O 0.7469 0.5038 0.7505
36 O 0.2499 0.5000 0.0000
37 K 0.0009 0.5011 0.6268
38 K 0.5011 0.1687 0.2072
39 K 0.0010 0.8333 0.2902
40 K 0.5009 0.4989 0.3732
41 K 0.0009 0.1677 0.4573
42 K 0.5009 0.8323 0.5427
43 K 0.0010 0.4993 0.1230
44 K 0.5010 0.1667 0.7098
45 K 0.0011 0.8313 0.7928
46 K 0.5010 0.5007 0.8770
47 K 0.0011 0.1699 0.9593
48 K 0.5011 0.8301 0.0407
49 Nb 0.5018 0.6646 0.2072
50 Nb 0.0019 0.0041 0.1240
51 Nb 0.5019 0.9959 0.8760
52 Nb 0.0018 0.3354 0.7928
53 Ru 0.5013 0.6660 0.7092
54 Ru 0.0013 0.3340 0.2908
55 Ru 0.5016 0.3333 0.0409
56 Ru 0.0016 0.6667 0.9591
57 Ta 0.0012 0.9965 0.6261
58 Ta 0.5012 0.0035 0.3739
59 Ta 0.5011 0.3338 0.5427
60 Ta 0.0011 0.6662 0.4573
```

## Linear response

The exact energy is straight between whole numbers of electrons, and a semilocal functional's is curved. DFT+U assumes that the same should hold for one shell. Linear response measures that curvature. The levels of one atom's shell are lowered by a small amount α, and the shell's electrons N are counted. With the density held the answer is χ₀ = dN/dα, which comes from the orbitals mixing anew, and in a metal also from their refilling. Once the density is self-consistent it is χ, which the electrons' repulsion has made smaller. Then U = 1/χ − 1/χ₀. In VASP the shift is LDAUTYPE = 3, whose LDAUU and LDAUJ lower the two spins' levels. It can't be joined with a U, so the state that answers is plain r²SCAN's. A meta-GGA's potential depends on the kinetic-energy density too, so that is held along with the density. The occupation matrices are held with them, which is why the bare count is read from the table of charges. Only the shifted atom's own answer is inverted, and not the matrix over all sites.

### Ru (atom 53), in a cell of 60 atoms

The cell is the primitive one, which puts the shifted atom's nearest image 5.59 Å away, and the k-mesh is 5×4×2. The shifted atom is made a species of its own, so these outputs number the ions anew, with it as ion 1. Of the other Ru, ion 58 lies 8.86 Å from it, ion 59 lies 6.81 Å from it, ion 60 lies 5.58 Å from it.

The main lines of the ground state's input and its cycles, both from its last start if it needed several, the shell's occupation matrix for each spin, and the charges and moments:

```
ENCUT = 500
LASPH = True
LMAXMIX = 6
EDIFF = 1.2e-06
ISMEAR = 0
SIGMA = 0.1
ISPIN = 2
METAGGA = R2SCAN
LDAU = True
LDAUTYPE = 3
LDAUL = 2 -1 -1 -1 -1 2
LDAUU = 0 0 0 0 0 0
LDAUJ = 0 0 0 0 0 0
ISTART = 0
ICHARG = 2
```

```
       N       E                     dE             d eps       ncg     rms          rms(c)
DAV:   1     0.925019035901E+04    0.92502E+04   -0.22990E+05 28210   0.170E+03
DAV:   2     0.619586767561E+03   -0.86306E+04   -0.84413E+04 35560   0.822E+02
DAV:   3    -0.103181535145E+04   -0.16514E+04   -0.15847E+04 44900   0.372E+02
DAV:   4    -0.121032319722E+04   -0.17851E+03   -0.17338E+03 49350   0.135E+02
DAV:   5    -0.122174310825E+04   -0.11420E+02   -0.10929E+02 49960   0.372E+01
DAV:   6    -0.122294586695E+04   -0.12028E+01   -0.11357E+01 49500   0.909E+00    0.184E+02
DAV:   7    -0.896801660282E+03    0.32614E+03   -0.12909E+02 42180   0.384E+01    0.872E+01
DAV:   8    -0.866740816333E+03    0.30061E+02   -0.12624E+02 47410   0.348E+01    0.569E+01
DAV:   9    -0.869844017502E+03   -0.31032E+01   -0.24147E+01 48490   0.147E+01    0.382E+01
DAV:  10    -0.869405586018E+03    0.43843E+00   -0.41483E+00 43510   0.980E+00    0.109E+01
DAV:  11    -0.869461815283E+03   -0.56229E-01   -0.18867E+00 46850   0.526E+00    0.673E+00
DAV:  12    -0.869414552848E+03    0.47262E-01   -0.16300E-01 46360   0.200E+00    0.442E+00
DAV:  13    -0.869425594479E+03   -0.11042E-01   -0.90821E-02 42880   0.110E+00    0.175E+00
DAV:  14    -0.869445840217E+03   -0.20246E-01   -0.39586E-02 41370   0.647E-01    0.554E-01
DAV:  15    -0.869448397648E+03   -0.25574E-02   -0.85004E-03 45680   0.529E-01    0.297E-01
DAV:  16    -0.869448363514E+03    0.34134E-04   -0.16371E-03 43940   0.174E-01    0.204E-01
DAV:  17    -0.869448425076E+03   -0.61562E-04   -0.28179E-04 48360   0.582E-02    0.213E-01
DAV:  18    -0.869448415292E+03    0.97843E-05   -0.16549E-04 42680   0.577E-02    0.822E-02
DAV:  19    -0.869448410395E+03    0.48966E-05   -0.26480E-05 36100   0.197E-02    0.504E-02
DAV:  20    -0.869448411839E+03   -0.14436E-05   -0.33931E-06 24410   0.970E-03    0.340E-02
DAV:  21    -0.869448410633E+03    0.12060E-05   -0.51955E-06 25970   0.821E-03    0.129E-02
DAV:  22    -0.869448409838E+03    0.79501E-06   -0.12571E-06 18780   0.692E-03
   1 F= -.86944841E+03 E0= -.86943648E+03  d E =-.238523E-01  mag=    11.5700
```

```
spin component  1
  0.5584  0.2180  0.0002  0.0001  0.0001
  0.2180  0.7107 -0.0001 -0.0001 -0.0001
  0.0002 -0.0001  0.7504 -0.1898 -0.0664
  0.0001 -0.0001 -0.1898  0.5565 -0.1107
  0.0001 -0.0001 -0.0664 -0.1107  0.8291
spin component  2
  0.3320 -0.0441  0.0003  0.0001  0.0000
 -0.0441  0.3014  0.0002 -0.0002 -0.0002
  0.0003  0.0002  0.2931  0.0363  0.0145
  0.0001 -0.0002  0.0363  0.3312  0.0194
  0.0000 -0.0002  0.0145  0.0194  0.2814
```

```
 total charge
# of ion       s       p       d       f       tot
    1        2.177   6.318   4.895   0.107  13.496
   58        2.177   6.318   4.895   0.107  13.496
   59        2.173   6.307   4.924   0.104  13.508
   60        2.173   6.307   4.924   0.104  13.508

 magnetization (x)
# of ion       s       p       d       f       tot
    1        0.007   0.001   1.859   0.001   1.869
   58        0.007   0.001   1.859   0.001   1.869
   59        0.006  -0.002   1.736   0.002   1.742
   60        0.006  -0.002   1.736   0.002   1.742
```

The two traces add to 3.4051 + 1.5391 = 4.9442 d electrons. The table of charges is a slightly different projection, and has 4.895. A run with the density held has this input, and a self-consistent one ICHARG = 1 in place of 11:

```
ENCUT = 500
LASPH = True
LMAXMIX = 6
EDIFF = 1.2e-06
ISMEAR = 0
SIGMA = 0.1
ISPIN = 2
METAGGA = R2SCAN
LDAU = True
LDAUTYPE = 3
LDAUL = 2 -1 -1 -1 -1 2
LDAUU = 0.1 0.0 0.0 0.0 0.0 0.0
LDAUJ = 0.1 0.0 0.0 0.0 0.0 0.0
ISTART = 1
ICHARG = 11
```

With the density held, and LDAUU = 0 and LDAUJ = 0, which should give back the ground state:

```
DAV:   5    -0.869448410447E+03   -0.16436E-07   -0.15927E-07 16720   0.188E-03
DAV:   6    -0.869448410458E+03   -0.10426E-07   -0.10928E-07 16720   0.190E-03
   1 F= -.86944841E+03 E0= -.86943649E+03  d E =-.238505E-01  mag=    11.5700

 total charge
# of ion       s       p       d       f       tot
    1        2.177   6.318   4.895   0.107  13.496
   58        2.177   6.318   4.895   0.107  13.496
   59        2.173   6.307   4.924   0.104  13.508
   60        2.173   6.307   4.924   0.104  13.508

 magnetization (x)
# of ion       s       p       d       f       tot
    1        0.007   0.001   1.859   0.001   1.869
   58        0.007   0.001   1.859   0.001   1.869
   59        0.006  -0.002   1.736   0.002   1.742
   60        0.006  -0.002   1.736   0.002   1.742
```

With the density held, and LDAUU = 0.1 and LDAUJ = 0.1:

```
DAV:   5    -0.869944875062E+03   -0.86635E-07   -0.86457E-07 16720   0.433E-03
DAV:   6    -0.869944875116E+03   -0.53871E-07   -0.54305E-07 16720   0.328E-03
   1 F= -.86994488E+03 E0= -.86993272E+03  d E =-.243122E-01  mag=    11.5700

 total charge
# of ion       s       p       d       f       tot
    1        2.177   6.318   4.935   0.107  13.537
   58        2.177   6.318   4.895   0.107  13.496
   59        2.173   6.307   4.923   0.104  13.507
   60        2.173   6.307   4.924   0.104  13.508

 magnetization (x)
# of ion       s       p       d       f       tot
    1        0.007   0.001   1.844   0.001   1.853
   58        0.007   0.001   1.859   0.001   1.869
   59        0.006  -0.002   1.735   0.002   1.741
   60        0.006  -0.001   1.735   0.002   1.742
```

With the density held, and LDAUU = -0.1 and LDAUJ = -0.1:

```
DAV:   5    -0.868956014414E+03   -0.91641E-07   -0.91662E-07 16720   0.431E-03
DAV:   6    -0.868956014473E+03   -0.58892E-07   -0.58785E-07 16720   0.339E-03
   1 F= -.86895601E+03 E0= -.86894427E+03  d E =-.234946E-01  mag=    11.5700

 total charge
# of ion       s       p       d       f       tot
    1        2.177   6.318   4.855   0.107  13.456
   58        2.177   6.318   4.895   0.107  13.496
   59        2.173   6.307   4.925   0.104  13.509
   60        2.173   6.307   4.925   0.104  13.508

 magnetization (x)
# of ion       s       p       d       f       tot
    1        0.007   0.001   1.874   0.001   1.884
   58        0.007   0.001   1.859   0.001   1.869
   59        0.006  -0.001   1.737   0.002   1.743
   60        0.006  -0.001   1.737   0.002   1.743
```

Self-consistent, with LDAUU = 0.1 and LDAUJ = 0.1:

```
DAV:   9    -0.869943430940E+03    0.29997E-06   -0.31241E-07 16720   0.280E-03    0.166E-03
DAV:  10    -0.869943430871E+03    0.69194E-07   -0.16197E-07 16720   0.224E-03
   1 F= -.86994343E+03 E0= -.86993145E+03  d E =-.239669E-01  mag=    11.5685

spin component  1
  0.5592  0.2177  0.0002  0.0001  0.0001
  0.2177  0.7113 -0.0001 -0.0000 -0.0001
  0.0002 -0.0001  0.7509 -0.1895 -0.0663
  0.0001 -0.0000 -0.1895  0.5573 -0.1105
  0.0001 -0.0001 -0.0663 -0.1105  0.8295
spin component  2
  0.3335 -0.0437  0.0003  0.0001  0.0000
 -0.0437  0.3032  0.0002 -0.0002 -0.0002
  0.0003  0.0002  0.2950  0.0360  0.0144
  0.0001 -0.0002  0.0360  0.3328  0.0191
  0.0000 -0.0002  0.0144  0.0191  0.2835
```

The traces are 3.4082 + 1.5480 = 4.9562.

Self-consistent, with LDAUU = -0.1 and LDAUJ = -0.1:

```
DAV:   9    -0.868954591041E+03   -0.65765E-06   -0.35185E-07 16720   0.298E-03    0.235E-03
DAV:  10    -0.868954591228E+03   -0.18718E-06   -0.20373E-07 16720   0.249E-03
   1 F= -.86895459E+03 E0= -.86894272E+03  d E =-.237423E-01  mag=    11.5714

spin component  1
  0.5576  0.2184  0.0002  0.0001  0.0001
  0.2184  0.7101 -0.0001 -0.0001 -0.0001
  0.0002 -0.0001  0.7499 -0.1901 -0.0665
  0.0001 -0.0001 -0.1901  0.5557 -0.1109
  0.0001 -0.0001 -0.0665 -0.1109  0.8287
spin component  2
  0.3305 -0.0446  0.0003  0.0001  0.0000
 -0.0446  0.2996  0.0002 -0.0002 -0.0002
  0.0003  0.0002  0.2912  0.0367  0.0146
  0.0001 -0.0002  0.0367  0.3297  0.0196
  0.0000 -0.0002  0.0146  0.0196  0.2792
```

The traces are 3.4020 + 1.5302 = 4.9322.

With the density held, and LDAUU = 0.05 and LDAUJ = 0.05:

```
DAV:   5    -0.869696130483E+03   -0.78813E-07   -0.78878E-07 16720   0.412E-03
DAV:   6    -0.869696130535E+03   -0.52329E-07   -0.51775E-07 16720   0.316E-03
   1 F= -.86969613E+03 E0= -.86968410E+03  d E =-.240682E-01  mag=    11.5700

 total charge
# of ion       s       p       d       f       tot
    1        2.177   6.318   4.915   0.107  13.516
   58        2.177   6.318   4.895   0.107  13.496
   59        2.173   6.307   4.924   0.104  13.508
   60        2.173   6.307   4.924   0.104  13.508

 magnetization (x)
# of ion       s       p       d       f       tot
    1        0.007   0.001   1.851   0.001   1.861
   58        0.007   0.001   1.859   0.001   1.869
   59        0.006  -0.001   1.736   0.002   1.742
   60        0.006  -0.001   1.736   0.002   1.742
```

With the density held, and LDAUU = -0.05 and LDAUJ = -0.05:

```
DAV:   5    -0.869201707124E+03   -0.78740E-07   -0.78662E-07 16720   0.414E-03
DAV:   6    -0.869201707175E+03   -0.51667E-07   -0.51562E-07 16720   0.320E-03
   1 F= -.86920171E+03 E0= -.86918988E+03  d E =-.236587E-01  mag=    11.5700

 total charge
# of ion       s       p       d       f       tot
    1        2.177   6.318   4.875   0.107  13.476
   58        2.177   6.318   4.895   0.107  13.496
   59        2.173   6.307   4.925   0.104  13.508
   60        2.173   6.307   4.924   0.104  13.508

 magnetization (x)
# of ion       s       p       d       f       tot
    1        0.007   0.001   1.867   0.001   1.876
   58        0.007   0.001   1.859   0.001   1.869
   59        0.006  -0.001   1.737   0.002   1.743
   60        0.006  -0.001   1.737   0.002   1.743
```

Self-consistent, with LDAUU = 0.05 and LDAUJ = 0.05:

```
DAV:   9    -0.869695770942E+03    0.15853E-06   -0.17040E-07 16720   0.216E-03    0.788E-04
DAV:  10    -0.869695770892E+03    0.50524E-07   -0.93642E-08 16720   0.160E-03
   1 F= -.86969577E+03 E0= -.86968382E+03  d E =-.239088E-01  mag=    11.5693

spin component  1
  0.5588  0.2179  0.0002  0.0001  0.0001
  0.2179  0.7110 -0.0001 -0.0000 -0.0001
  0.0002 -0.0001  0.7507 -0.1896 -0.0664
  0.0001 -0.0000 -0.1896  0.5569 -0.1106
  0.0001 -0.0001 -0.0664 -0.1106  0.8293
spin component  2
  0.3327 -0.0439  0.0003  0.0001  0.0000
 -0.0439  0.3023  0.0002 -0.0002 -0.0002
  0.0003  0.0002  0.2941  0.0361  0.0145
  0.0001 -0.0002  0.0361  0.3320  0.0193
  0.0000 -0.0002  0.0145  0.0193  0.2824
```

The traces are 3.4067 + 1.5435 = 4.9502.

Self-consistent, with LDAUU = -0.05 and LDAUJ = -0.05:

```
DAV:   9    -0.869201351229E+03   -0.19107E-06   -0.23579E-07 16720   0.235E-03    0.122E-03
DAV:  10    -0.869201351284E+03   -0.54875E-07   -0.12957E-07 16720   0.198E-03
   1 F= -.86920135E+03 E0= -.86918945E+03  d E =-.237963E-01  mag=    11.5707

spin component  1
  0.5580  0.2182  0.0002  0.0001  0.0001
  0.2182  0.7104 -0.0001 -0.0001 -0.0001
  0.0002 -0.0001  0.7501 -0.1899 -0.0665
  0.0001 -0.0001 -0.1899  0.5561 -0.1108
  0.0001 -0.0001 -0.0665 -0.1108  0.8289
spin component  2
  0.3312 -0.0444  0.0003  0.0001  0.0000
 -0.0444  0.3005  0.0002 -0.0002 -0.0002
  0.0003  0.0002  0.2922  0.0365  0.0146
  0.0001 -0.0002  0.0365  0.3304  0.0195
  0.0000 -0.0002  0.0146  0.0195  0.2803
```

The traces are 3.4035 + 1.5346 = 4.9381.

With the density held, and LDAUU = 0.1 and LDAUJ = -0.1:

```
DAV:   5    -0.869637039833E+03   -0.93009E-07   -0.92147E-07 16720   0.437E-03
DAV:   6    -0.869637039892E+03   -0.58331E-07   -0.58467E-07 16720   0.338E-03
   1 F= -.86963704E+03 E0= -.86962536E+03  d E =-.233618E-01  mag=    11.5700

 total charge
# of ion       s       p       d       f       tot
    1        2.177   6.318   4.880   0.107  13.481
   58        2.177   6.318   4.895   0.107  13.496
   59        2.173   6.307   4.924   0.104  13.508
   60        2.173   6.307   4.925   0.104  13.508

 magnetization (x)
# of ion       s       p       d       f       tot
    1        0.007   0.001   1.899   0.001   1.909
   58        0.007   0.001   1.859   0.001   1.869
   59        0.006  -0.002   1.737   0.002   1.743
   60        0.006  -0.002   1.737   0.002   1.743
```

With the density held, and LDAUU = -0.1 and LDAUJ = 0.1:

```
DAV:   5    -0.869263865015E+03   -0.85973E-07   -0.85972E-07 16720   0.426E-03
DAV:   6    -0.869263865069E+03   -0.54119E-07   -0.54623E-07 16720   0.329E-03
   1 F= -.86926387E+03 E0= -.86925163E+03  d E =-.244762E-01  mag=    11.5700

 total charge
# of ion       s       p       d       f       tot
    1        2.177   6.318   4.910   0.107  13.511
   58        2.177   6.318   4.895   0.107  13.496
   59        2.173   6.307   4.924   0.104  13.508
   60        2.173   6.307   4.924   0.104  13.508

 magnetization (x)
# of ion       s       p       d       f       tot
    1        0.007   0.001   1.818   0.001   1.828
   58        0.007   0.001   1.859   0.001   1.869
   59        0.006  -0.001   1.736   0.002   1.742
   60        0.006  -0.001   1.735   0.002   1.741
```

Self-consistent, with LDAUU = 0.1 and LDAUJ = -0.1:

```
DAV:   9    -0.869637548532E+03    0.11743E-06   -0.23150E-07 16720   0.270E-03    0.919E-04
DAV:  10    -0.869637548425E+03    0.10680E-06   -0.15089E-07 16720   0.191E-03
   1 F= -.86963755E+03 E0= -.86962586E+03  d E =-.233690E-01  mag=    11.5763

spin component  1
  0.5644  0.2154  0.0002  0.0001  0.0001
  0.2154  0.7149 -0.0001 -0.0001 -0.0001
  0.0002 -0.0001  0.7540 -0.1875 -0.0656
  0.0001 -0.0001 -0.1875  0.5625 -0.1093
  0.0001 -0.0001 -0.0656 -0.1093  0.8316
spin component  2
  0.3271 -0.0453  0.0003  0.0001 -0.0000
 -0.0453  0.2958  0.0002 -0.0002 -0.0002
  0.0003  0.0002  0.2872  0.0373  0.0148
  0.0001 -0.0002  0.0373  0.3262  0.0200
 -0.0000 -0.0002  0.0148  0.0200  0.2749
```

The traces are 3.4274 + 1.5112 = 4.9386.

Self-consistent, with LDAUU = -0.1 and LDAUJ = 0.1:

```
DAV:   9    -0.869264359745E+03   -0.12082E-06   -0.23960E-07 16720   0.275E-03    0.825E-04
DAV:  10    -0.869264359808E+03   -0.63119E-07   -0.15221E-07 16720   0.188E-03
   1 F= -.86926436E+03 E0= -.86925209E+03  d E =-.245408E-01  mag=    11.5614

spin component  1
  0.5524  0.2205  0.0002  0.0001  0.0001
  0.2205  0.7064 -0.0001 -0.0000 -0.0001
  0.0002 -0.0001  0.7466 -0.1920 -0.0672
  0.0001 -0.0000 -0.1920  0.5505 -0.1121
  0.0001 -0.0001 -0.0672 -0.1121  0.8264
spin component  2
  0.3369 -0.0429  0.0003  0.0001  0.0000
 -0.0429  0.3073  0.0002 -0.0002 -0.0002
  0.0003  0.0002  0.2992  0.0353  0.0142
  0.0001 -0.0002  0.0353  0.3363  0.0187
  0.0000 -0.0002  0.0142  0.0187  0.2881
```

The traces are 3.3823 + 1.5678 = 4.9501.

For shifts of ±0.1 eV, χ₀ = (4.935 − 4.855) / 0.2 = 0.40000 and χ = (4.9562 − 4.9322) / 0.2 = 0.12000 electrons per eV. So U = 1/χ − 1/χ₀ = 8.33 − 2.50 = 5.83 eV, which the rounding of the printed numbers leaves uncertain by 0.05.

The energy falls by Nα + χα²/2, so the last cycles' energies give the same quantities by another road: χ₀ = (2 × (-869.4484105) − (-869.9448751) − (-868.9560145)) / 0.1² = 0.40687, and χ = (2 × (-869.4484098) − (-869.9434309) − (-868.9545912)) / 0.1² = 0.12024. From these U = 5.86 eV.

For shifts of ±0.05 eV, χ₀ = (4.915 − 4.875) / 0.1 = 0.40000 and χ = (4.9502 − 4.9381) / 0.1 = 0.12100 electrons per eV. So U = 1/χ − 1/χ₀ = 8.26 − 2.50 = 5.76 eV, which the rounding of the printed numbers leaves uncertain by 0.09.

The energy falls by Nα + χα²/2, so the last cycles' energies give the same quantities by another road: χ₀ = (2 × (-869.4484105) − (-869.6961305) − (-869.2017072)) / 0.05² = 0.40672, and χ = (2 × (-869.4484098) − (-869.6957709) − (-869.2013513)) / 0.05² = 0.12100. From these U = 5.81 eV.

For Hund's J the two spins are counted apart. With the density held they are half the sum and half the difference of the charge and the moment.

| Run | Lowering of ↑ (eV) | Of ↓ (eV) | ↑ electrons | ↓ electrons |
| --- | --- | --- | --- | --- |
| bare | 0.1 | 0.1 | 3.3895 | 1.5455 |
| bare | -0.1 | -0.1 | 3.3645 | 1.4905 |
| bare | 0.1 | -0.1 | 3.3895 | 1.4905 |
| bare | -0.1 | 0.1 | 3.3640 | 1.5460 |
| screened | 0.1 | 0.1 | 3.4082 | 1.5480 |
| screened | -0.1 | -0.1 | 3.4020 | 1.5302 |
| screened | 0.1 | -0.1 | 3.4274 | 1.5112 |
| screened | -0.1 | 0.1 | 3.3823 | 1.5678 |

Half the sum of the two kinds of shift's slopes is the answer to ↑ alone, and half their difference that to ↓ alone. With a row for each spin that answers and a column for each that is shifted, χ₀ = [[0.1262, -0.0013], [-0.0013, 0.2762]] and χ = [[0.1282, -0.0973], [-0.0970, 0.1860]]. Then f = χ⁻¹ − χ₀⁻¹ = [[4.98, 6.71], [6.69, 5.27]] eV, and J = (f↑↓ + f↓↑ − f↑↑ − f↓↓) / 4 = 0.79 eV. With no numerical error f↑↓ and f↓↑ would be equal. That formula weighs the two spins equally. Under opposite shifts they really change by a = 0.2255 and b = -0.2830 per eV, and with those weights J = −((f↑↑ − f↓↑)a + (f↑↓ − f↓↓)b) / (2(a − b)) = 0.78 eV. The latter is the one quoted, and moving the printed numbers at random by their rounding moves it by 0.018 eV.

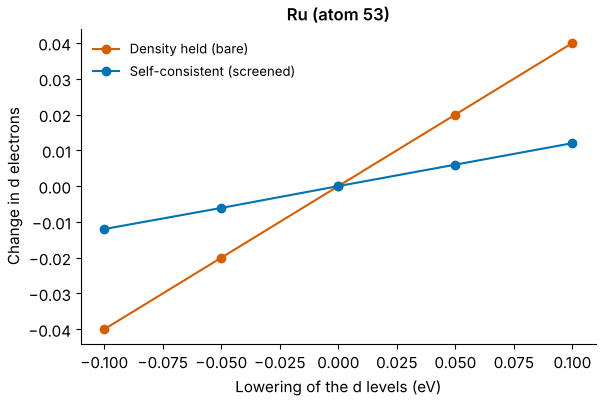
The electrons that one atom's shell gains as its levels are lowered, in the cell of 60 atoms. U is the inverse slope of the screened line less that of the bare one.

### Results of the linear response

Ru (atom 53) has U = 5.83 eV in the cell of 60 atoms, from the counts. Its errors are 0.05 eV from the printed digits, 0.03 eV from the difference between counts and energies, 0.05 eV from halving the shift (by the energies), or 0.07 eV in quadrature. Its J is 0.78 ± 0.02 eV, with 0.02 from the printed digits, 0.01 from the weighting of the spins.

## The U that is adopted

All of this crystal's polymorphs share one U for each element, so that their results can be compared. It was fixed on polymorph F1, and is rounded to 0.1 eV. Ru takes the U that matches HSE06's moment, since a d shell's sharing of electrons with its neighbours sets bond lengths and magnetic couplings.

| Element | U (eV) | Fixed by |
| --- | --- | --- |
| Ru | 1.8 | HSE06's moment |

That U was fixed without the runs above, on state S67 of polymorph F1, which gave this scan.

A hybrid functional removes part of the same self-interaction error as a U does, with no parameter for each element. So one way to fix U is to ask at which value r²SCAN+U leaves the same moment on the open shell as HSE06 does. That moment measures how far the shell's electrons are shared with its neighbours. All these runs have the cell of 60 atoms, a 2×2×1 k-mesh and a cutoff of 500 eV, so that they can be compared directly. The U has Dudarev's form, in which it stands for U − J. Every run starts from the orbitals at U = 4 eV, directly or through its neighbours in U, and is restarted if it doesn't settle, sometimes from free atoms. The inputs shown are excerpts, and the cycles shown are the last start's last. HSE06 has PRECFOCK = Fast. In the tables of moments, ion 53 is Ru, ion 54 is Ru, ion 55 is Ru, ion 56 is Ru.

### r²SCAN+U at U = 0 eV, in state S67

```
DAV:  12    -0.869131390672E+03   -0.62834E-04   -0.42586E-05  3465   0.353E-02    0.710E-02
DAV:  13    -0.869131407046E+03   -0.16375E-04   -0.33132E-05  3240   0.278E-02
   1 F= -.86913141E+03 E0= -.86913141E+03  d E =-.856876E-11  mag=    11.9981

 magnetization (x)
# of ion       s       p       d       f       tot
   53        0.007   0.000   1.859   0.001   1.868
   54        0.007  -0.001   1.856   0.002   1.864
   55        0.008   0.001   1.874   0.001   1.884
   56        0.007  -0.000   1.873   0.001   1.881
```

| Spin | Highest filled level (eV) | Lowest empty level (eV) |
| --- | --- | --- |
| 1 | 5.3171 | 7.4545 |
| 2 | 4.9245 | 5.5928 |

The gap is 5.5928 − (5.3171) = 0.2757 eV.

### r²SCAN+U at U = 2 eV, in state S67

```
DAV:  11    -0.861752215435E+03   -0.68968E-04   -0.14110E-04  3840   0.540E-02    0.123E-01
DAV:  12    -0.861752233796E+03   -0.18362E-04   -0.42074E-05  3510   0.384E-02
   1 F= -.86175223E+03 E0= -.86175223E+03  d E =-.181996E-39  mag=    12.0000

 magnetization (x)
# of ion       s       p       d       f       tot
   53        0.008   0.001   1.982   0.002   1.993
   54        0.007  -0.000   1.975   0.002   1.984
   55        0.008   0.002   1.997   0.001   2.008
   56        0.008   0.000   1.993   0.001   2.002
```

| Spin | Highest filled level (eV) | Lowest empty level (eV) |
| --- | --- | --- |
| 1 | 4.9407 | 7.4135 |
| 2 | 4.9354 | 5.7931 |

The gap is 5.7931 − (4.9407) = 0.8524 eV.

### r²SCAN+U at U = 4 eV, in state S67

```
ENCUT = 500
LASPH = True
LMAXMIX = 6
EDIFF = 5.9999999999999995e-05
ISMEAR = 0
SIGMA = 0.03
ISPIN = 2
LDAU = True
LDAUTYPE = 2
LDAUL = -1 -1 -1 2 -1
LDAUU = 0 0 0 4 0
LDAUJ = 0 0 0 0 0
METAGGA = R2SCAN
ISTART = 0
ICHARG = 2
```

```
DAV:  16    -0.854619342365E+03   -0.54327E-03   -0.11765E-03  7980   0.121E-01    0.578E-01
DAV:  17    -0.854619398082E+03   -0.55717E-04   -0.94492E-05  4185   0.702E-02
   1 F= -.85461940E+03 E0= -.85461940E+03  d E =-.871667E-12  mag=    12.0024

 magnetization (x)
# of ion       s       p       d       f       tot
   53        0.009   0.002   2.115   0.002   2.127
   54        0.008   0.001   2.105   0.002   2.116
   55        0.009   0.003   2.128   0.001   2.142
   56        0.009   0.001   2.123   0.002   2.135
```

| Spin | Highest filled level (eV) | Lowest empty level (eV) |
| --- | --- | --- |
| 1 | 4.6734 | 7.3273 |
| 2 | 4.9453 | 6.0256 |

The gap is 6.0256 − (4.9453) = 1.0803 eV.

### r²SCAN+U at U = 6 eV, in state S67

```
DAV:  11    -0.847750593316E+03   -0.16778E-03   -0.41234E-04  5955   0.711E-02    0.214E-01
DAV:  12    -0.847750644474E+03   -0.51158E-04   -0.12375E-04  4185   0.411E-02
   1 F= -.84775064E+03 E0= -.84775064E+03  d E =-.479651E-23  mag=    12.0000

 magnetization (x)
# of ion       s       p       d       f       tot
   53        0.010   0.003   2.258   0.002   2.273
   54        0.009   0.002   2.248   0.002   2.262
   55        0.010   0.004   2.268   0.002   2.284
   56        0.010   0.002   2.265   0.002   2.279
```

| Spin | Highest filled level (eV) | Lowest empty level (eV) |
| --- | --- | --- |
| 1 | 4.6993 | 7.2023 |
| 2 | 4.9464 | 6.2960 |

The gap is 6.2960 − (4.9464) = 1.3496 eV.

### r²SCAN+U at U = 8 eV, in state S67

```
DAV:  12    -0.841168281011E+03   -0.61875E-04   -0.48231E-05  3630   0.368E-02    0.185E-01
DAV:  13    -0.841168306334E+03   -0.25324E-04   -0.24271E-05  3390   0.267E-02
   1 F= -.84116831E+03 E0= -.84116831E+03  d E =-.157012E-21  mag=    12.0000

 magnetization (x)
# of ion       s       p       d       f       tot
   53        0.011   0.005   2.419   0.002   2.437
   54        0.011   0.003   2.413   0.002   2.429
   55        0.012   0.006   2.422   0.002   2.442
   56        0.011   0.004   2.425   0.002   2.442
```

| Spin | Highest filled level (eV) | Lowest empty level (eV) |
| --- | --- | --- |
| 1 | 4.7328 | 7.0110 |
| 2 | 4.9468 | 6.6123 |

The gap is 6.6123 − (4.9468) = 1.6655 eV.

### r²SCAN+U at U = 10 eV, in state S67

```
DAV:  13    -0.834894664899E+03   -0.16086E-03   -0.24316E-04  5070   0.535E-02    0.309E-01
DAV:  14    -0.834894699501E+03   -0.34601E-04   -0.57131E-05  3735   0.386E-02
   1 F= -.83489470E+03 E0= -.83489470E+03  d E =-.813907E-13  mag=    12.0000

 magnetization (x)
# of ion       s       p       d       f       tot
   53        0.013   0.006   2.599   0.003   2.621
   54        0.013   0.005   2.602   0.003   2.622
   55        0.014   0.008   2.593   0.003   2.618
   56        0.013   0.005   2.605   0.002   2.626
```

| Spin | Highest filled level (eV) | Lowest empty level (eV) |
| --- | --- | --- |
| 1 | 4.7667 | 6.7463 |
| 2 | 4.9431 | 6.9324 |

The gap is 6.7463 − (4.9431) = 1.8032 eV.

### HSE06, in state S67

```
ENCUT = 500
LASPH = True
LMAXMIX = 6
EDIFF = 0.00023999999999999998
ISMEAR = 0
SIGMA = 0.03
ISPIN = 2
GGA = PE
LHFCALC = True
HFSCREEN = 0.20787
PRECFOCK = Fast
ISTART = 1
ICHARG = 0
```

```
DAV:   4    -0.580693416508E+03   -0.29231E-05   -0.26809E-05  2900   0.272E-02    0.584E-01
DAV:   5    -0.580693419046E+03   -0.25379E-05   -0.22305E-05  2900   0.255E-02
   1 F= -.58069342E+03 E0= -.58069342E+03  d E =-.338415E-26  mag=    12.0000

 magnetization (x)
# of ion       s       p       d       f       tot
   53        0.007   0.002   1.969   0.001   1.979
   54        0.006   0.001   1.957   0.001   1.966
   55        0.007   0.003   1.984   0.000   1.996
   56        0.007   0.001   1.980   0.001   1.988
```

| Spin | Highest filled level (eV) | Lowest empty level (eV) |
| --- | --- | --- |
| 1 | 4.2876 | 7.6795 |
| 2 | 4.2767 | 5.7264 |

The gap is 5.7264 − (4.2876) = 1.4388 eV.

### Matching, in state S67

The gap matches HSE06's at U = 6 + 2 × (1.4388 − 1.3496) / (1.6655 − 1.3496) = 6.56 eV. Between those runs, 0.1 eV of gap is worth 0.63 eV of U.

The gap reaches half of HSE06's at U = 0 + 2 × (0.7194 − 0.2757) / (0.8524 − 0.2757) = 1.54 eV. No shell that gets a U is given a lower one, so that the crystal stays clearly an insulator, as it is in HSE06.

Ru's mean moment is 1.9725 μB in HSE06, and 1.8655 and 1.9868 at U = 0 and 2 eV. So U = 0 + 2 × (1.9725 − 1.8655) / (1.9868 − 1.8655) = 1.76 eV. Atom by atom the same working gives 1.79, 1.70, 1.79, 1.78, and those that match have a standard deviation of 0.04 eV. The moment changes by 0.0607 μB per eV there, so its last printed digit is worth 0.02 eV. In quadrature these give ± 0.04 eV, which is numerical only.

## Wall times of this state's responses

```
VASP, r²SCAN's ground state, from free atoms: 60 atoms, 5×4×2 k-mesh, 2075 s with any restarts, on 60 CPU cores (AMD EPYC)
VASP, r²SCAN, with the density held, after a shift of 0 eV on atom 53: 60 atoms, 5×4×2 k-mesh, 303 s with any restarts, on 60 CPU cores (AMD EPYC)
VASP, r²SCAN, with the density held, after a shift of 0.1 eV on atom 53: 60 atoms, 5×4×2 k-mesh, 346 s with any restarts, on 60 CPU cores (AMD EPYC)
VASP, r²SCAN, with the density held, after a shift of -0.1 eV on atom 53: 60 atoms, 5×4×2 k-mesh, 349 s with any restarts, on 60 CPU cores (AMD EPYC)
VASP, r²SCAN, self-consistent, after a shift of 0.1 eV on atom 53: 60 atoms, 5×4×2 k-mesh, 618 s with any restarts, on 60 CPU cores (AMD EPYC)
VASP, r²SCAN, self-consistent, after a shift of -0.1 eV on atom 53: 60 atoms, 5×4×2 k-mesh, 653 s with any restarts, on 60 CPU cores (AMD EPYC)
VASP, r²SCAN, with the density held, after a shift of 0.05 eV on atom 53: 60 atoms, 5×4×2 k-mesh, 344 s with any restarts, on 60 CPU cores (AMD EPYC)
VASP, r²SCAN, with the density held, after a shift of -0.05 eV on atom 53: 60 atoms, 5×4×2 k-mesh, 343 s with any restarts, on 60 CPU cores (AMD EPYC)
VASP, r²SCAN, self-consistent, after a shift of 0.05 eV on atom 53: 60 atoms, 5×4×2 k-mesh, 574 s with any restarts, on 60 CPU cores (AMD EPYC)
VASP, r²SCAN, self-consistent, after a shift of -0.05 eV on atom 53: 60 atoms, 5×4×2 k-mesh, 571 s with any restarts, on 60 CPU cores (AMD EPYC)
VASP, r²SCAN, with the density held, after opposite shifts of 0.1 eV on atom 53: 60 atoms, 5×4×2 k-mesh, 359 s with any restarts, on 60 CPU cores (AMD EPYC)
VASP, r²SCAN, with the density held, after opposite shifts of -0.1 eV on atom 53: 60 atoms, 5×4×2 k-mesh, 370 s with any restarts, on 60 CPU cores (AMD EPYC)
VASP, r²SCAN, self-consistent, after opposite shifts of 0.1 eV on atom 53: 60 atoms, 5×4×2 k-mesh, 1727 s with any restarts, on 60 CPU cores (AMD EPYC)
VASP, r²SCAN, self-consistent, after opposite shifts of -0.1 eV on atom 53: 60 atoms, 5×4×2 k-mesh, 6669 s with any restarts, on 60 CPU cores (AMD EPYC)
```

## Limits

The open shells' moments start parallel. That need not be the lowest spin order, so gaps in another order or on another k-mesh will differ. There is no spin–orbit coupling, and the atoms are held where r²SCAN+rVV10 put them. The runs leave out rVV10. A U belongs to the projectors on which it acts, here those of VASP's Ru_sv_GW, and doesn't carry over to another code or another PAW file. Plain r²SCAN makes this state a metal. The linear response includes the refilling of levels. Only the atoms named were shifted. Any other kind of site may answer differently, which the errors leave out. The response is from one cell only, whose size is untested, for Ru (atom 53). The scan of U against HSE06 didn't finish in repeated tries. The adopted U was fixed earlier, on state S67 of polymorph F1, and can differ from this state's.
